# Inelastic neutron scattering: K12Mg4Zn3Sn5F36, polymorph S57

The nominal charges in K12Mg4Zn3Sn5F36 are K +1, Mg +2, Zn +2, Sn +2 and F -1.

The phonons here are calculated in the learned interatomic potential that was used for the structure search.

A neutron that creates a phonon loses that phonon's energy, so the scattering at each momentum transfer Q maps the spectrum. For one mode of angular frequency ω and eigenvector e, the strength is |Σ b·exp(−Q·U·Q/2)·(Q·e)/√m|²·(n + 1)·ħ/(2ω). Σ runs over the primitive cell's N atoms, b is the natural element's coherent scattering length in pymatgen's table, U the atom's mean square displacement, m its mass and n the mode's occupation. The dynamical matrix is taken at Q with the atoms' positions in its phases, so e already holds the phase factor through which the atoms interfere. S(Q, E) is the sum of the strengths in an energy bin, averaged over the directions of Q, and divided by N and by the bin's width. Modes under 0.1 THz are left out.

## Polymorph S57

The phonons are the learned potential's, from a supercell of 2760 atoms. In each of 40 shells of Q, 0.25 1/Å thick, 100 vectors were drawn at random. The table gives S(Q, E) in thousandths of fm² per meV and atom, averaged over ranges of Q in 1/Å. Empty rows are skipped. Below the optical modes the scattering comes from few of the vectors, and is the least sure. Warming fills the low modes, but its thermal factor also weakens every one-phonon line, so the warm spectrum can lie under the cold one at high energies.

| Energy (meV) | 20 K, Q 0 to 2 | 20 K, Q 2 to 4 | 20 K, Q 4 to 6 | 20 K, Q 6 to 8 | 20 K, Q 8 to 10 | 300 K, Q 2 to 10 |
| --- | --- | --- | --- | --- | --- | --- |
| 0.0 to 1.9 | 0.7 | 2.6 | 15.5 | 14.9 | 15.4 | 80.0 |
| 1.9 to 3.9 | 0.4 | 7.2 | 15.9 | 39.2 | 53.4 | 120.5 |
| 3.9 to 5.8 | 1.5 | 24.6 | 64.2 | 89.4 | 149.3 | 214.1 |
| 5.8 to 7.7 | 1.9 | 34.5 | 79.2 | 137.2 | 191.3 | 237.2 |
| 7.7 to 9.6 | 2.2 | 37.4 | 91.8 | 162.3 | 237.8 | 235.3 |
| 9.6 to 11.6 | 2.5 | 37.4 | 92.8 | 164.2 | 231.6 | 202.3 |
| 11.6 to 13.5 | 3.0 | 39.9 | 102.6 | 182.4 | 252.3 | 195.7 |
| 13.5 to 15.4 | 3.3 | 37.4 | 95.2 | 169.0 | 238.5 | 165.3 |
| 15.4 to 17.3 | 3.6 | 36.3 | 91.3 | 160.8 | 224.0 | 143.6 |
| 17.3 to 19.3 | 3.7 | 34.3 | 85.0 | 145.9 | 204.9 | 121.0 |
| 19.3 to 21.2 | 3.7 | 30.6 | 73.9 | 128.5 | 179.8 | 99.0 |
| 21.2 to 23.1 | 4.0 | 29.6 | 71.4 | 125.9 | 170.9 | 91.3 |
| 23.1 to 25.0 | 3.9 | 25.3 | 62.4 | 111.7 | 155.2 | 77.1 |
| 25.0 to 27.0 | 3.4 | 20.9 | 52.5 | 96.5 | 130.5 | 62.7 |
| 27.0 to 28.9 | 3.3 | 18.6 | 45.8 | 85.6 | 112.1 | 52.6 |
| 28.9 to 30.8 | 3.0 | 15.5 | 37.7 | 68.7 | 93.3 | 42.0 |
| 30.8 to 32.7 | 2.5 | 12.2 | 29.4 | 57.3 | 76.2 | 33.1 |
| 32.7 to 34.7 | 2.2 | 11.9 | 28.4 | 50.4 | 72.6 | 30.9 |
| 34.7 to 36.6 | 1.5 | 9.7 | 23.3 | 42.7 | 57.3 | 25.2 |
| 36.6 to 38.5 | 1.1 | 8.7 | 21.9 | 38.8 | 53.4 | 23.0 |
| 38.5 to 40.4 | 1.3 | 10.9 | 25.9 | 48.3 | 66.0 | 28.0 |
| 40.4 to 42.4 | 1.2 | 8.3 | 21.9 | 39.3 | 56.9 | 23.5 |
| 42.4 to 44.3 | 0.8 | 6.3 | 15.7 | 28.7 | 40.9 | 16.9 |
| 44.3 to 46.2 | 1.2 | 7.9 | 20.5 | 35.6 | 52.2 | 21.3 |
| 46.2 to 48.1 | 1.1 | 6.6 | 17.5 | 29.4 | 44.8 | 18.0 |
| 48.1 to 50.1 | 1.1 | 5.1 | 15.2 | 24.5 | 36.0 | 14.8 |
| 50.1 to 52.0 | 0.9 | 4.1 | 11.5 | 18.8 | 28.1 | 11.3 |
| 52.0 to 53.9 | 0.8 | 3.4 | 9.7 | 15.8 | 24.3 | 9.4 |
| 53.9 to 55.9 | 0.6 | 2.5 | 6.9 | 10.9 | 18.1 | 6.6 |
| 55.9 to 57.8 | 0.8 | 2.9 | 8.5 | 13.5 | 20.3 | 7.8 |
| 57.8 to 59.7 | 0.8 | 3.0 | 8.1 | 12.0 | 20.4 | 7.6 |
| 59.7 to 61.6 | 1.0 | 3.5 | 9.6 | 15.2 | 24.7 | 9.3 |
| 61.6 to 63.6 | 0.5 | 1.8 | 4.5 | 7.1 | 12.7 | 4.6 |
| 63.6 to 65.5 | 0.6 | 2.0 | 6.0 | 8.2 | 14.5 | 5.6 |
| 65.5 to 67.4 | 0.1 | 0.2 | 0.7 | 0.9 | 1.2 | 0.6 |
| 67.4 to 69.3 | 0.0 | 0.0 | 0.0 | 0.0 | 0.0 | 0.0 |
| 69.3 to 71.3 | 0.3 | 1.2 | 2.9 | 4.8 | 8.6 | 2.8 |
| 71.3 to 73.2 | 0.2 | 0.8 | 2.3 | 3.3 | 7.5 | 2.3 |
| 73.2 to 75.1 | 0.1 | 0.3 | 1.0 | 1.2 | 2.2 | 0.8 |

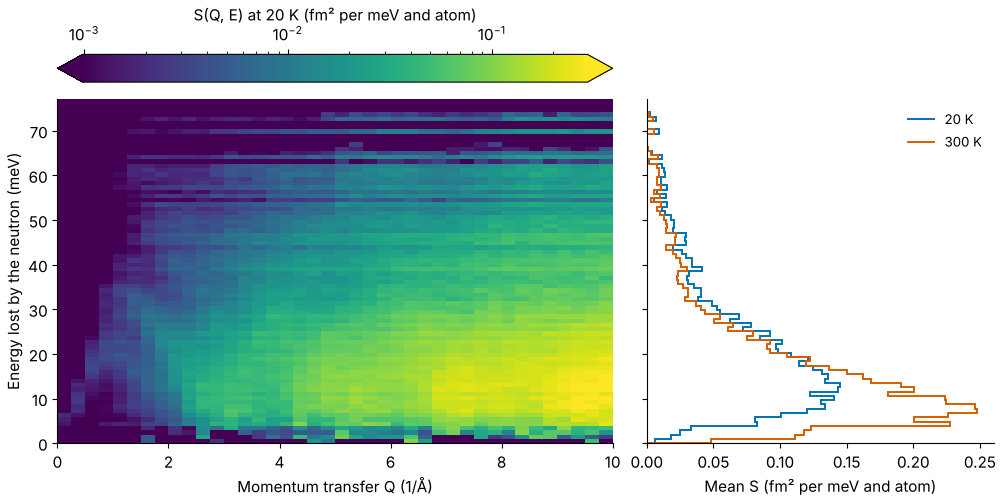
The coherent one-phonon scattering by a powder of S57 at 20 K (left, on a logarithmic scale), and its mean over Q from 2 to 10 1/Å at two temperatures (right). The speckle comes from sampling 100 vectors in each shell of Q.

These are the peaks of the mean spectrum at 20 K. A peak is a bin, 0.96 meV wide, that stands over three combined standard errors above the dip between it and any higher one. The search starts after the first bin that lies wholly above 0.1 THz, and at most the ten highest are listed.

| Energy (meV) | THz | S (fm² per meV and atom) | Standard error of S over ten batches of directions |
| --- | --- | --- | --- |
| 10.1 | 2.44 | 0.1406 | ±0.0022 |
| 13.0 | 3.14 | 0.1452 | ±0.0023 |
| 18.8 | 4.54 | 0.1211 | ±0.0009 |
| 24.6 | 5.94 | 0.0927 | ±0.0010 |
| 26.5 | 6.40 | 0.0783 | ±0.0008 |
| 28.4 | 6.87 | 0.0689 | ±0.0011 |
| 39.0 | 9.43 | 0.0413 | ±0.0005 |
| 46.7 | 11.29 | 0.0298 | ±0.0005 |
| 53.4 | 12.92 | 0.0154 | ±0.0004 |
| 57.3 | 13.85 | 0.0149 | ±0.0003 |

## Limits

As a test, six supercells were drawn from the harmonic phonons' own distribution of displacements, with zero-point motion. This is the rms force that the harmonic constants miss in them, as a share of the whole, at the first of 100, 300 and 600 K where it passes 40%. The test's supercell is smaller than the phonons', and has harmonic constants of its own. A large share need not shift an element's mean frequency much.

| T (K) | All atoms of S57 | F | Mg | K | Zn | Sn |
| --- | --- | --- | --- | --- | --- | --- |
| 600 | 48% | 48% | 41% | 59% | 45% | 41% |

The bars cover the sampling alone. Incoherent scattering, absorption, scattering by several phonons and the modes' widths are left out, as is which Q and E an instrument can reach. In S57 48% of the rms force at 600 K isn't harmonic, so its values at that temperature and above are rough. No separate long-range electric term is added to the phonons, so the splitting of longitudinal from transverse optical modes is missing at Γ and rough near it.
